# Polymorphs under pressure: Cs5K5Rb6Tl5Au6Cl18F9, polymorph F1

DFT here is VASP in r²SCAN+rVV10.

The nominal charges in Cs5K5Rb6Tl5Au6Cl18F9 are Cs +1, K +1, Rb +1, Tl +1, Au +1, Cl -1 and F -1.

## The polymorphs of Cs5K5Rb6Tl5Au6Cl18F9 under pressure

Pressure favours the denser polymorph, since its free energy rises at a rate equal to its volume. All are counted from F1, which has the lowest free energy at 300 K among those calculated in DFT, though it need not have the lowest static energy. To first order, one that lies ΔF above it and differs in volume by ΔV overtakes it at P = −ΔF/ΔV, where one GPa times one Å³ is 6.2415 meV. The static energy ΔE gives a second estimate, without vibrations or the orderings' entropy.

No new runs are needed for this. A static energy is that of the polymorph's lowest state, as it was relaxed for the ranking in r²SCAN+rVV10, with no spin–orbit coupling, and a volume is the mean over its states by their shares at 300 K. The free energies are those of the polymorphs' ranking, which adds the learned potential's harmonic vibrations and the orderings' entropy to DFT's energies. A relaxation settles a volume only roughly, so a ΔV within a chosen 0.5%, here 0.144 Å³/atom, is taken to leave the crossing unresolved.

| polymorph | volume (Å³/atom) | ΔV (Å³/atom) | ΔF at 300 K (meV/atom) | static ΔE (meV/atom) | crossing at 300 K (GPa) | static crossing (GPa) |
| --- | --- | --- | --- | --- | --- | --- |
| F1 | 28.756 | 0.000 | 0.00 | 0.00 | — | — |
| S9 | 28.543 | -0.213 | +3.52 | +1.53 | 2.65 | 1.15 |
| S4 | 28.868 | +0.112 | +3.75 | +1.23 | unresolved | unresolved |
| S7 | 28.816 | +0.060 | +3.94 | +1.54 | unresolved | unresolved |
| S50 | 28.560 | -0.196 | +5.04 | +2.50 | above 2.9 | 2.04 |
| S86 | 28.955 | +0.199 | +6.92 | +5.47 | none | none |
| S76 | 29.071 | +0.315 | +7.52 | +5.56 | none | none |
| S82 | 29.259 | +0.503 | +8.18 | +6.39 | none | none |

warning: The crossing of S9 and F1 without vibrations pairs their lowest states' energies with their mean volumes at 300 K. Those states' own volumes are 28.543 and 28.840 Å³/atom, which put it at 0.83 GPa.

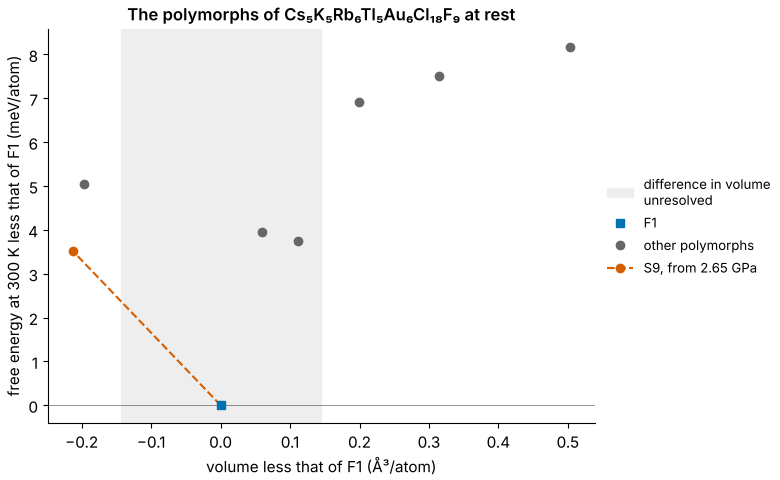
Each polymorph's free energy at 300 K against its static volume, both counted from those of F1. Pressure favours the points to the left. A dashed line leads to each polymorph that takes over, and its steepness is proportional to the pressure at which it does.

First order neglects that two polymorphs may compress differently, so it holds only at a pressure that is small beside the bulk modulus. That of F1's main ordering is 14.6 GPa, and the order is followed to a fifth of it, 2.9 GPa. At 300 K, S9 takes over from F1 at 3.52/(0.213 × 6.2415) = 2.65 GPa. Moving their difference in volume by 0.144 either way makes that 1.58 to above 2.9 GPa, and each meV per atom of error in their free energies moves it by 0.75 GPa. Allowing for a volume that is up to 0.144 Å³/atom smaller than calculated, S50 might overtake F1 below 2.65 GPa. Allowing for a volume that is up to 0.144 Å³/atom smaller than calculated, S50 might overtake S9 below 2.9 GPa.

warning: A takeover at over about a twelfth of the bulk modulus can be far off in first order, or not happen at all. The less dense polymorph is often the softer, so the difference in volume shrinks under pressure, which no range here covers.

### How far to trust it

The thermal terms are the learned potential's and harmonic, which is poor for a polymorph with soft modes, and nothing here measures their error. The volumes are static ones at rest, so thermal expansion is left out. Only polymorphs that were calculated in DFT are compared, so a denser one that is high at rest would be missed, and so would decomposition into other compounds.
